# Thermoelectric transport: Cr2SnCl10, polymorph S5

The bands are VASP's, in r²SCAN, with a Hubbard U where the polymorph has one.

The nominal charges in Cr2SnCl10 are Cr +3, Sn +4 and Cl -1.

## Thermoelectric transport in Cr2SnCl10 (S5)

The values are those of state S5, which stands for the polymorph. The bands, and any rates of scattering, are those of the calculation of the carriers.

### From the bands alone

The Seebeck coefficient S is the mean entropy that a carrier takes with it, over its charge. It depends on how the time between collisions changes with energy, and not on its size, so with few carriers, all of one kind, the bands nearly settle it. Rigid bands are filled to each doping. Two simple models show how much it hangs on the scattering: one time for all carriers, and a rate in proportion to the density of states, as sound waves give. σ/τ is the conductivity for each second of that one time. A mean S is tr(σS)/tr σ, in which each direction counts by its conductivity, so off-diagonal terms can put it outside the three entries shown. The second model's rate can turn the sign of S, which is that model's doing and no prediction. Where heat excites about as many carriers as the doping gives, electrons and holes cancel in S, which then hangs on the gap and on the ratio of their times.

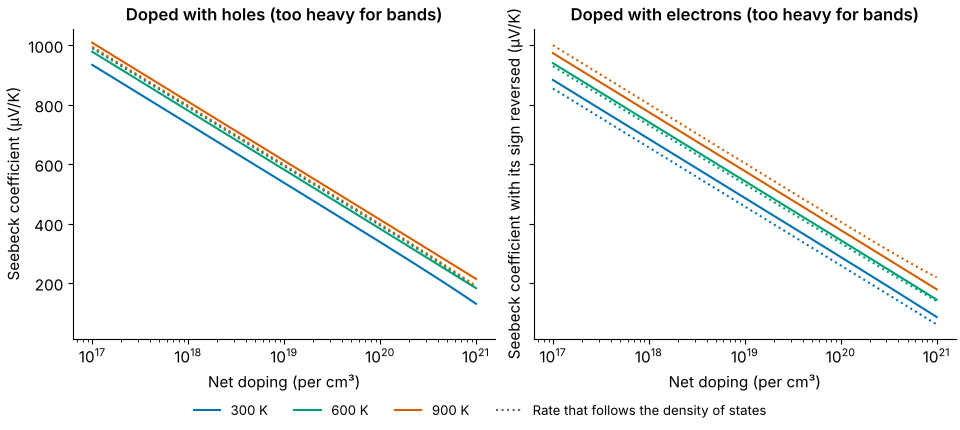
The Seebeck coefficient of Cr2SnCl10 (S5) from its bands alone, for grains side by side. Solid lines give every carrier the same time between collisions, and dotted ones a rate of scattering in proportion to the density of states. Where the carriers are too heavy for bands, the values are only formal.

With holes, which are too heavy for band transport, so that these are formal values, BoltzTraP2's sums give the following, with S in μV/K:

| T (K) | Net doping per cm³ | Fermi level into the band (eV) | S xx | S yy | S zz | Mean S | Mean S in the second model | σ/τ (S/(m s)) |
| --- | --- | --- | --- | --- | --- | --- | --- | --- |
| 300 | 10¹⁷ | −0.241 | +885 | +954 | +919 | +934 | +990 | 6.22×10¹³ |
| 300 | 3×10¹⁷ | −0.212 | +790 | +859 | +824 | +840 | +896 | 1.87×10¹⁴ |
| 300 | 10¹⁸ | −0.181 | +687 | +756 | +720 | +736 | +792 | 6.22×10¹⁴ |
| 300 | 3×10¹⁸ | −0.153 | +592 | +661 | +626 | +641 | +697 | 1.87×10¹⁵ |
| 300 | 10¹⁹ | −0.122 | +488 | +557 | +522 | +537 | +593 | 6.22×10¹⁵ |
| 300 | 3×10¹⁹ | −0.093 | +394 | +462 | +427 | +442 | +498 | 1.86×10¹⁶ |
| 300 | 10²⁰ | −0.061 | +291 | +357 | +322 | +338 | +394 | 6.15×10¹⁶ |
| 300 | 3×10²⁰ | −0.030 | +198 | +259 | +226 | +241 | +298 | 1.80×10¹⁷ |
| 300 | 10²¹ | +0.012 | +119 | +145 | +114 | +130 | +182 | 5.52×10¹⁷ |
| 600 | 10¹⁷ | −0.507 | +1017 | +985 | +968 | +978 | +993 | 5.45×10¹³ |
| 600 | 3×10¹⁷ | −0.450 | +922 | +890 | +873 | +884 | +898 | 1.63×10¹⁴ |
| 600 | 10¹⁸ | −0.388 | +819 | +787 | +769 | +780 | +794 | 5.45×10¹⁴ |
| 600 | 3×10¹⁸ | −0.331 | +724 | +692 | +675 | +685 | +700 | 1.63×10¹⁵ |
| 600 | 10¹⁹ | −0.269 | +620 | +588 | +571 | +582 | +596 | 5.45×10¹⁵ |
| 600 | 3×10¹⁹ | −0.211 | +526 | +493 | +476 | +487 | +501 | 1.63×10¹⁶ |
| 600 | 10²⁰ | −0.148 | +424 | +389 | +372 | +383 | +396 | 5.42×10¹⁶ |
| 600 | 3×10²⁰ | −0.087 | +334 | +293 | +278 | +288 | +299 | 1.61×10¹⁷ |
| 600 | 10²¹ | −0.011 | +243 | +185 | +176 | +183 | +184 | 5.23×10¹⁷ |
| 900 | 10¹⁷ | −0.783 | +1062 | +1005 | +1009 | +1009 | +995 | 5.15×10¹³ |
| 900 | 3×10¹⁷ | −0.698 | +968 | +910 | +915 | +914 | +900 | 1.54×10¹⁴ |
| 900 | 10¹⁸ | −0.604 | +864 | +806 | +811 | +810 | +797 | 5.15×10¹⁴ |
| 900 | 3×10¹⁸ | −0.519 | +769 | +711 | +716 | +716 | +702 | 1.54×10¹⁵ |
| 900 | 10¹⁹ | −0.426 | +665 | +608 | +612 | +612 | +598 | 5.15×10¹⁵ |
| 900 | 3×10¹⁹ | −0.340 | +571 | +513 | +518 | +517 | +503 | 1.54×10¹⁶ |
| 900 | 10²⁰ | −0.245 | +467 | +409 | +414 | +413 | +399 | 5.14×10¹⁶ |
| 900 | 3×10²⁰ | −0.156 | +373 | +313 | +320 | +318 | +302 | 1.53×10¹⁷ |
| 900 | 10²¹ | −0.048 | +269 | +206 | +219 | +214 | +190 | 5.03×10¹⁷ |

With four different tenths of the k-points left out of the fit, the mean S at 300 K and 10¹⁹ holes per cm³ is +538.4, +538.6, +537.8 and +537.4.

With electrons, which are too heavy for band transport, so that these are formal values, BoltzTraP2's sums give the following, with S in μV/K:

| T (K) | Net doping per cm³ | Fermi level into the band (eV) | S xx | S yy | S zz | Mean S | Mean S in the second model | σ/τ (S/(m s)) |
| --- | --- | --- | --- | --- | --- | --- | --- | --- |
| 300 | 10¹⁷ | −0.232 | −873 | −888 | −882 | −884 | −855 | 1.58×10¹⁴ |
| 300 | 3×10¹⁷ | −0.203 | −778 | −793 | −787 | −789 | −760 | 4.74×10¹⁴ |
| 300 | 10¹⁸ | −0.172 | −675 | −689 | −684 | −685 | −656 | 1.58×10¹⁵ |
| 300 | 3×10¹⁸ | −0.144 | −580 | −595 | −589 | −590 | −562 | 4.74×10¹⁵ |
| 300 | 10¹⁹ | −0.113 | −476 | −491 | −485 | −487 | −458 | 1.57×10¹⁶ |
| 300 | 3×10¹⁹ | −0.084 | −382 | −396 | −390 | −392 | −363 | 4.67×10¹⁶ |
| 300 | 10²⁰ | −0.052 | −278 | −292 | −286 | −288 | −260 | 1.51×10¹⁷ |
| 300 | 3×10²⁰ | −0.022 | −183 | −198 | −189 | −192 | −165 | 4.11×10¹⁷ |
| 300 | 10²¹ | +0.017 | −80 | −94 | −80 | −86 | −61 | 9.88×10¹⁷ |
| 600 | 10¹⁷ | −0.513 | −926 | −947 | −936 | −940 | −930 | 6.63×10¹³ |
| 600 | 3×10¹⁷ | −0.456 | −832 | −853 | −841 | −845 | −835 | 1.99×10¹⁴ |
| 600 | 10¹⁸ | −0.394 | −728 | −749 | −738 | −742 | −731 | 6.62×10¹⁴ |
| 600 | 3×10¹⁸ | −0.337 | −633 | −654 | −643 | −647 | −637 | 1.99×10¹⁵ |
| 600 | 10¹⁹ | −0.275 | −529 | −551 | −539 | −543 | −533 | 6.61×10¹⁵ |
| 600 | 3×10¹⁹ | −0.218 | −435 | −456 | −444 | −449 | −438 | 1.97×10¹⁶ |
| 600 | 10²⁰ | −0.155 | −330 | −352 | −340 | −345 | −335 | 6.45×10¹⁶ |
| 600 | 3×10²⁰ | −0.096 | −235 | −257 | −245 | −249 | −241 | 1.84×10¹⁷ |
| 600 | 10²¹ | −0.027 | −126 | −153 | −139 | −144 | −140 | 5.12×10¹⁷ |
| 900 | 10¹⁷ | −0.804 | −955 | −978 | −973 | −974 | −1000 | 4.15×10¹³ |
| 900 | 3×10¹⁷ | −0.719 | −861 | −883 | −878 | −879 | −906 | 1.25×10¹⁴ |
| 900 | 10¹⁸ | −0.625 | −757 | −779 | −774 | −775 | −802 | 4.15×10¹⁴ |
| 900 | 3×10¹⁸ | −0.540 | −662 | −685 | −680 | −681 | −707 | 1.25×10¹⁵ |
| 900 | 10¹⁹ | −0.447 | −559 | −581 | −576 | −577 | −604 | 4.14×10¹⁵ |
| 900 | 3×10¹⁹ | −0.361 | −464 | −486 | −481 | −482 | −509 | 1.24×10¹⁶ |
| 900 | 10²⁰ | −0.267 | −360 | −382 | −378 | −378 | −406 | 4.08×10¹⁶ |
| 900 | 3×10²⁰ | −0.180 | −264 | −287 | −283 | −283 | −314 | 1.18×10¹⁷ |
| 900 | 10²¹ | −0.079 | −157 | −183 | −179 | −179 | −219 | 3.48×10¹⁷ |

With four different tenths of the k-points left out of the fit, the mean S at 300 K and 10¹⁹ electrons per cm³ is −486.9, −485.2, −486.8 and −485.0.

### Limits

The error bar on a Seebeck coefficient from the bands alone is its largest change when a tenth of the k-points is left out of the fit. That covers the sampling alone, and not the functional or the model. Two of the electrons' bands meet within 0.1 eV of the edge. The series rounds such a crossing, which can move the mass by more than its error bar. U − J is 2.3 eV on Cr d, as fixed by matching HSE06's moment in this compound. The moments were started parallel, as in the lowest of the calculated orders that fit this cell, and the cell ended with 24.0 μB. That state is kept at every temperature. That parts the two spins' edges by 274 meV for holes and 364 meV for electrons. Once heat disorders the moments both spins would count alike, which can double a band's effective density of states and add up to (k/e) ln 2 to the size of its Seebeck coefficient. Any open shell's filling is the one in which the run settled, and wasn't compared with others. No power factor is given. Moments that heat has disordered would scatter the carriers and change their bands, which this calculation leaves out. The holes are so heavy that they may hop, and the Seebeck coefficient of a band then doesn't apply. The electrons are so heavy that they may hop, and the Seebeck coefficient of a band then doesn't apply. The bands are taken as rigid, and as they are at 0 K. Whether the crystal can be doped so far, or survives these temperatures, isn't decided here.
